# The melt: density, structure, diffusion and viscosity: K2TlAgHg2Sb6O18, polymorph F1

The nominal charges in K2TlAgHg2Sb6O18 are K +1, Tl +1, Ag +1, Hg +1, Sb +5 and O -2.

Classical molecular dynamics of the melt in a learned interatomic potential, with diffusion from mean squared displacements and viscosity from the Green–Kubo relation. A melt has no memory of a polymorph, so this holds for the composition. The box holds 480 atoms for 82 ps, so the melt cannot part into two liquids or lose a gas as a real one might, and diffusion in so small a box is somewhat too slow. The nuclei are classical, and the potential has no explicit electrons.

A box of 480 atoms was melted at 2920 K and drawn out into a cube. Copies were run at 1.05, 1.2 and 1.35 times 2190 K, from which a slab of polymorph F1 showed signs of melting beside its melt in the runs on the crystal. The melting point may lie well below that. Each settled for 12 ps and was measured for 20 ps at zero pressure, and then ran for 50 ps at its mean volume with a weak thermostat. The time step was 2 fs.

A run is left out if it swelled to over 2.5 times the volume of the crystal at rest, as when something boils off, or if its volume drifted steadily by over 6% from the first three tenths of the measured stretch to the last three. So is any run hotter than one that swelled.

| T (K) | Volume over the crystal's | Drift (%) | Kept |
| --- | --- | --- | --- |
| 2300 | 1.97 ± 0.04 | -1.8 | yes |
| 2630 | 2.67 ± 0.43 | 46.8 | no |
| 2960 | 4.43 ± 0.93 | 72.1 | no |

## Density and heat capacity

The enthalpy is measured from the crystal at rest, whose volume is 13.85 Å³ per atom. Errors are from five blocks, and are doubled, since a melt's blocks are correlated. The density is 1.66054 × 60.339/V, where 60.339 is the mean atomic mass.

| T set (K) | T found (K) | Enthalpy (meV/atom) | V (Å³/atom) | Density (g/cm³) |
| --- | --- | --- | --- | --- |
| 2300 | 2284 | 1048.8 ± 10.6 | 27.35 ± 0.50 | 3.664 ± 0.067 |

A melt that is still settling, or boiling, shows a drift. These are successive tenths of each measured stretch, as the enthalpy and V.

| Tenth | 2300 K |
| --- | --- |
| 1 | 1059.2, 26.98 |
| 2 | 1063.8, 27.38 |
| 3 | 1043.8, 28.44 |
| 4 | 1044.4, 28.25 |
| 5 | 1020.0, 27.62 |
| 6 | 1046.6, 26.66 |
| 7 | 1067.2, 26.86 |
| 8 | 1053.1, 27.39 |
| 9 | 1054.6, 27.75 |
| 10 | 1035.4, 26.15 |

## Structure

g(r) is the density of one element's atoms at a distance r from another's, over their mean density. It was gathered in steps of 0.05 Å, and is printed in steps of 0.1 Å from the first that isn't empty.

At 2300 K:

| r (Å) | O–O | O–K | O–Ag | O–Sb | O–Hg | O–Tl | K–K | K–Ag | K–Sb | K–Hg | K–Tl | Ag–Ag | Ag–Sb | Ag–Hg | Ag–Tl | Sb–Sb | Sb–Hg | Sb–Tl | Hg–Hg | Hg–Tl | Tl–Tl |
| --- | --- | --- | --- | --- | --- | --- | --- | --- | --- | --- | --- | --- | --- | --- | --- | --- | --- | --- | --- | --- | --- |
| 1.05 | 0.04 | 0 | 0 | 0 | 0 | 0 | 0 | 0 | 0 | 0 | 0 | 0 | 0 | 0 | 0 | 0 | 0 | 0 | 0 | 0 | 0 |
| 1.15 | 1.30 | 0 | 0 | 0 | 0 | 0 | 0 | 0 | 0 | 0 | 0 | 0 | 0 | 0 | 0 | 0 | 0 | 0 | 0 | 0 | 0 |
| 1.25 | 1.57 | 0 | 0 | 0 | 0 | 0 | 0 | 0 | 0 | 0 | 0 | 0 | 0 | 0 | 0 | 0 | 0 | 0 | 0 | 0 | 0 |
| 1.35 | 0.31 | 0 | 0 | 0 | 0 | 0 | 0 | 0 | 0 | 0 | 0 | 0 | 0 | 0 | 0 | 0 | 0 | 0 | 0 | 0 | 0 |
| 1.45 | 0.06 | 0 | 0 | 0 | 0 | 0 | 0 | 0 | 0 | 0 | 0 | 0 | 0 | 0 | 0 | 0 | 0 | 0 | 0 | 0 | 0 |
| 1.55 | 0.02 | 0 | 0 | 0 | 0 | 0 | 0 | 0 | 0 | 0 | 0 | 0 | 0 | 0 | 0 | 0 | 0 | 0 | 0 | 0 | 0 |
| 1.65 | 0.01 | 0 | 0 | 0.15 | 0 | 0 | 0 | 0 | 0 | 0 | 0 | 0 | 0 | 0 | 0 | 0 | 0 | 0 | 0 | 0 | 0 |
| 1.75 | 0 | 0 | 0.01 | 2.82 | 0.06 | 0 | 0 | 0 | 0 | 0 | 0 | 0 | 0 | 0 | 0 | 0 | 0 | 0 | 0 | 0 | 0 |
| 1.85 | 0 | 0 | 0.16 | 8.99 | 0.61 | 0.02 | 0 | 0 | 0 | 0 | 0 | 0 | 0 | 0 | 0 | 0 | 0 | 0 | 0 | 0 | 0 |
| 1.95 | 0 | 0 | 0.78 | 10.26 | 1.78 | 0.17 | 0 | 0 | 0 | 0 | 0 | 0 | 0 | 0 | 0 | 0 | 0 | 0 | 0 | 0 | 0 |
| 2.05 | 0.01 | 0.06 | 1.92 | 6.99 | 2.56 | 0.56 | 0 | 0 | 0 | 0 | 0 | 0 | 0 | 0 | 0 | 0 | 0 | 0 | 0 | 0 | 0 |
| 2.15 | 0.04 | 0.23 | 2.67 | 3.53 | 2.24 | 0.97 | 0 | 0 | 0 | 0 | 0 | 0 | 0 | 0 | 0 | 0 | 0 | 0 | 0 | 0 | 0 |
| 2.25 | 0.14 | 0.63 | 2.93 | 1.81 | 1.83 | 1.55 | 0 | 0 | 0 | 0 | 0 | 0 | 0.01 | 0 | 0 | 0 | 0 | 0 | 0.03 | 0 | 0 |
| 2.35 | 0.39 | 1.21 | 2.33 | 0.97 | 1.48 | 1.59 | 0 | 0 | 0 | 0 | 0 | 0.12 | 0.05 | 0.21 | 0.06 | 0 | 0 | 0 | 0.32 | 0.03 | 0 |
| 2.45 | 0.73 | 1.53 | 2.04 | 0.59 | 1.07 | 1.75 | 0 | 0.05 | 0 | 0 | 0 | 0.44 | 0.09 | 0.95 | 0.16 | 0 | 0.03 | 0 | 0.95 | 0.05 | 0 |
| 2.55 | 1.18 | 1.77 | 1.63 | 0.44 | 0.99 | 1.56 | 0 | 0.03 | 0 | 0 | 0 | 1.41 | 0.28 | 1.37 | 0.55 | 0 | 0.05 | 0 | 1.71 | 0.15 | 0 |
| 2.65 | 1.58 | 1.81 | 1.38 | 0.34 | 0.91 | 1.41 | 0.12 | 0.07 | 0 | 0.03 | 0.02 | 2.32 | 0.37 | 1.86 | 1.17 | 0.01 | 0.11 | 0.05 | 2.07 | 0.28 | 0 |
| 2.75 | 1.91 | 1.81 | 1.17 | 0.33 | 0.87 | 1.33 | 0.11 | 0.32 | 0.01 | 0.14 | 0.04 | 2.09 | 0.64 | 2.27 | 1.30 | 0.11 | 0.21 | 0.04 | 2.04 | 0.49 | 0.17 |
| 2.85 | 2.10 | 1.77 | 1.06 | 0.35 | 0.78 | 1.22 | 0.22 | 0.46 | 0.07 | 0.25 | 0.18 | 1.53 | 1.03 | 2.53 | 1.37 | 0.37 | 0.35 | 0.11 | 1.65 | 0.68 | 0.08 |
| 2.95 | 2.14 | 1.52 | 0.94 | 0.36 | 0.83 | 1.11 | 0.19 | 0.64 | 0.20 | 0.37 | 0.23 | 1.50 | 1.39 | 2.35 | 1.79 | 0.96 | 0.68 | 0.23 | 1.56 | 0.73 | 0.15 |
| 3.05 | 2.05 | 1.33 | 0.99 | 0.38 | 0.82 | 1.02 | 0.30 | 0.58 | 0.33 | 0.68 | 0.32 | 1.89 | 1.67 | 2.34 | 1.33 | 1.51 | 1.06 | 0.47 | 1.54 | 0.94 | 0.50 |
| 3.15 | 1.90 | 1.27 | 0.88 | 0.40 | 0.82 | 1.03 | 0.35 | 1.00 | 0.54 | 0.68 | 0.64 | 1.51 | 2.07 | 1.86 | 1.88 | 2.01 | 1.43 | 0.81 | 1.65 | 1.21 | 0.65 |
| 3.25 | 1.63 | 1.20 | 0.94 | 0.47 | 0.78 | 0.94 | 0.45 | 0.80 | 0.83 | 0.85 | 0.63 | 1.30 | 2.18 | 2.16 | 2.10 | 2.24 | 1.77 | 1.01 | 1.72 | 1.25 | 1.18 |
| 3.35 | 1.42 | 1.08 | 0.88 | 0.52 | 0.88 | 0.93 | 0.47 | 0.87 | 1.16 | 1.05 | 0.64 | 1.39 | 2.49 | 1.84 | 1.60 | 2.25 | 2.11 | 1.41 | 1.44 | 1.35 | 0.75 |
| 3.45 | 1.19 | 1.07 | 0.93 | 0.56 | 0.82 | 0.98 | 0.66 | 1.05 | 1.56 | 1.10 | 0.82 | 1.38 | 2.28 | 1.89 | 1.95 | 2.46 | 1.98 | 1.60 | 1.73 | 1.06 | 1.43 |
| 3.55 | 1.00 | 1.02 | 0.97 | 0.64 | 0.91 | 0.90 | 0.66 | 1.07 | 1.57 | 1.16 | 1.10 | 1.34 | 2.48 | 1.63 | 1.53 | 2.61 | 2.07 | 1.88 | 1.45 | 1.12 | 0.73 |
| 3.65 | 0.91 | 0.94 | 0.98 | 0.72 | 0.88 | 0.84 | 0.77 | 1.02 | 1.98 | 1.24 | 0.92 | 1.71 | 2.35 | 1.88 | 1.96 | 2.33 | 1.96 | 2.04 | 1.60 | 1.45 | 0.93 |
| 3.75 | 0.86 | 0.95 | 0.90 | 0.78 | 0.91 | 0.93 | 0.85 | 1.23 | 2.07 | 1.22 | 1.10 | 1.30 | 1.96 | 1.78 | 1.67 | 2.18 | 1.72 | 2.04 | 1.40 | 0.93 | 0.74 |
| 3.85 | 0.86 | 0.88 | 0.95 | 0.89 | 0.92 | 0.97 | 0.97 | 1.07 | 2.13 | 1.28 | 1.26 | 1.23 | 2.16 | 1.44 | 1.87 | 1.77 | 1.60 | 2.04 | 1.39 | 1.42 | 1.23 |
| 3.95 | 0.86 | 0.94 | 0.98 | 0.95 | 0.95 | 0.89 | 1.19 | 1.40 | 2.23 | 1.29 | 1.09 | 1.55 | 1.61 | 1.55 | 1.74 | 1.36 | 1.36 | 2.14 | 1.37 | 1.40 | 0.96 |
| 4.05 | 0.84 | 0.88 | 1.00 | 1.05 | 0.97 | 0.92 | 1.07 | 1.21 | 2.07 | 1.19 | 1.46 | 1.35 | 1.51 | 1.32 | 1.47 | 1.04 | 1.22 | 1.83 | 1.35 | 1.28 | 1.07 |
| 4.15 | 0.83 | 0.93 | 0.95 | 1.10 | 0.98 | 1.00 | 0.99 | 1.19 | 2.13 | 1.17 | 1.18 | 1.40 | 1.30 | 1.47 | 1.29 | 0.84 | 1.22 | 1.71 | 1.23 | 1.37 | 1.25 |
| 4.25 | 0.81 | 0.93 | 1.05 | 1.19 | 1.04 | 1.03 | 0.93 | 1.25 | 2.02 | 1.23 | 1.05 | 0.94 | 1.21 | 1.36 | 1.41 | 0.74 | 1.09 | 1.70 | 1.23 | 1.12 | 1.05 |
| 4.35 | 0.78 | 0.98 | 1.11 | 1.29 | 1.09 | 0.99 | 1.04 | 1.09 | 1.90 | 1.16 | 1.27 | 1.18 | 1.08 | 1.22 | 1.29 | 0.66 | 1.01 | 1.37 | 1.05 | 1.14 | 1.21 |
| 4.45 | 0.81 | 0.97 | 1.22 | 1.30 | 1.16 | 0.95 | 1.00 | 1.16 | 1.64 | 1.10 | 1.06 | 0.92 | 1.07 | 1.31 | 1.10 | 0.68 | 1.00 | 1.30 | 1.10 | 0.98 | 1.35 |
| 4.55 | 0.82 | 1.01 | 1.22 | 1.32 | 1.16 | 1.10 | 1.01 | 1.15 | 1.55 | 1.08 | 1.26 | 1.08 | 0.90 | 1.12 | 1.42 | 0.66 | 0.93 | 1.28 | 1.29 | 1.10 | 1.36 |
| 4.65 | 0.84 | 1.08 | 1.25 | 1.32 | 1.23 | 1.14 | 0.98 | 1.16 | 1.44 | 1.09 | 1.05 | 1.18 | 0.89 | 1.09 | 1.31 | 0.72 | 0.99 | 1.09 | 1.05 | 0.90 | 1.12 |
| 4.75 | 0.85 | 1.14 | 1.31 | 1.29 | 1.22 | 1.14 | 0.98 | 0.88 | 1.25 | 0.97 | 1.08 | 0.93 | 0.83 | 1.27 | 1.13 | 0.68 | 0.97 | 1.12 | 1.03 | 1.03 | 0.84 |
| 4.85 | 0.93 | 1.17 | 1.28 | 1.22 | 1.18 | 1.10 | 1.06 | 0.84 | 1.18 | 0.89 | 1.12 | 1.08 | 0.87 | 1.10 | 1.26 | 0.71 | 0.95 | 0.99 | 0.99 | 1.00 | 1.05 |
| 4.95 | 0.94 | 1.22 | 1.28 | 1.16 | 1.15 | 1.24 | 0.95 | 0.85 | 1.02 | 0.84 | 1.07 | 1.30 | 0.85 | 0.98 | 1.00 | 0.75 | 0.91 | 1.00 | 1.06 | 1.01 | 1.09 |
| 5.05 | 0.97 | 1.22 | 1.22 | 1.11 | 1.14 | 1.22 | 0.74 | 0.78 | 1.01 | 0.89 | 1.02 | 1.18 | 0.84 | 0.95 | 1.18 | 0.79 | 0.92 | 0.88 | 0.98 | 0.95 | 0.90 |
| 5.15 | 1.02 | 1.22 | 1.17 | 1.04 | 1.11 | 1.22 | 0.90 | 0.84 | 0.94 | 1.04 | 1.13 | 0.93 | 0.83 | 0.97 | 0.95 | 0.82 | 0.95 | 0.91 | 0.99 | 0.84 | 0.89 |
| 5.25 | 1.05 | 1.22 | 1.14 | 1.01 | 1.09 | 1.23 | 0.93 | 0.95 | 0.91 | 0.87 | 0.91 | 1.21 | 0.90 | 1.17 | 0.99 | 0.79 | 0.96 | 0.90 | 1.12 | 0.82 | 1.02 |
| 5.35 | 1.08 | 1.26 | 1.14 | 0.99 | 1.05 | 1.22 | 1.00 | 0.93 | 0.89 | 0.88 | 0.96 | 1.42 | 0.91 | 1.15 | 1.02 | 0.90 | 0.97 | 0.88 | 1.11 | 0.95 | 0.75 |
| 5.45 | 1.10 | 1.23 | 1.01 | 0.96 | 1.05 | 1.15 | 0.93 | 0.95 | 0.87 | 0.82 | 0.84 | 0.97 | 0.90 | 1.10 | 0.90 | 0.87 | 0.94 | 0.96 | 0.94 | 1.10 | 0.93 |
| 5.55 | 1.10 | 1.23 | 1.05 | 0.92 | 1.03 | 1.06 | 1.01 | 1.03 | 0.85 | 0.86 | 1.08 | 1.06 | 0.92 | 1.14 | 1.14 | 0.97 | 0.96 | 0.94 | 1.04 | 0.92 | 1.02 |
| 5.65 | 1.11 | 1.19 | 1.02 | 0.93 | 1.00 | 1.10 | 0.90 | 0.98 | 0.87 | 0.86 | 0.94 | 1.16 | 0.90 | 1.15 | 0.97 | 0.98 | 0.99 | 0.95 | 1.02 | 0.85 | 0.76 |
| 5.75 | 1.09 | 1.11 | 1.00 | 0.90 | 0.99 | 1.09 | 0.92 | 0.94 | 0.85 | 0.93 | 0.79 | 1.16 | 0.95 | 1.08 | 1.05 | 1.07 | 1.01 | 0.87 | 0.98 | 1.05 | 0.73 |
| 5.85 | 1.07 | 1.10 | 0.97 | 0.93 | 0.98 | 1.02 | 0.79 | 0.93 | 0.90 | 0.91 | 0.85 | 1.18 | 1.05 | 1.22 | 1.08 | 1.08 | 1.04 | 0.95 | 1.05 | 1.05 | 0.92 |
| 5.95 | 1.06 | 1.06 | 0.99 | 0.91 | 1.00 | 1.03 | 0.92 | 0.87 | 0.87 | 0.88 | 0.98 | 1.07 | 1.09 | 1.08 | 1.19 | 1.09 | 1.06 | 0.96 | 1.01 | 0.83 | 0.96 |

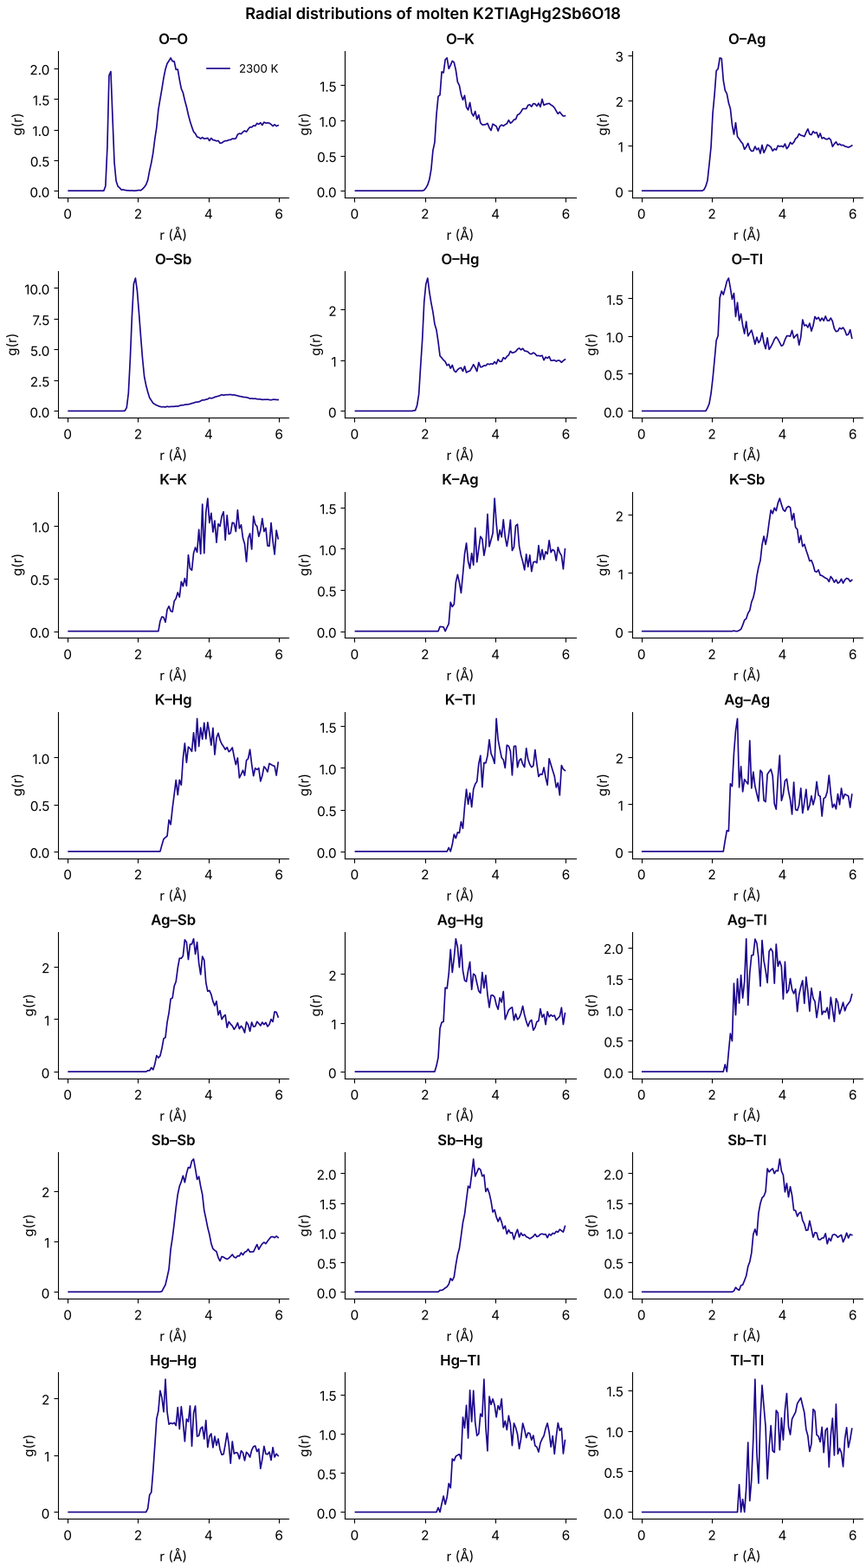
The radial distribution of each pair of elements in molten K2TlAgHg2Sb6O18, at 2300 K.

The number of neighbours is the integral of 4πr²ρ g(r) out to the minimum after the first peak, on the finer steps. A peak under 0.8 doesn't count, and a pair is left out unless g(r), smoothed, then falls to under 1 and under 0.6 of the peak within the range gathered.

| T (K) | Pair | Peak (Å) | Height | Minimum (Å) | Of the second round the first | Of the first round the second |
| --- | --- | --- | --- | --- | --- | --- |
| 2300 | O–O | 1.23 | 1.9 | 1.90 | 0.14 | 0.14 |
| 2300 | O–K | 2.62 | 1.9 | 4.10 | 0.70 | 6.32 |
| 2300 | O–Ag | 2.23 | 2.9 | 3.40 | 0.23 | 4.07 |
| 2300 | O–Sb | 1.93 | 10.8 | 2.80 | 1.38 | 4.15 |
| 2300 | O–Hg | 2.08 | 2.6 | 3.25 | 0.33 | 2.95 |
| 2300 | O–Tl | 2.48 | 1.8 | 3.65 | 0.23 | 4.21 |
| 2300 | K–Sb | 3.93 | 2.3 | 5.60 | 6.12 | 2.04 |
| 2300 | Ag–Sb | 3.58 | 2.5 | 5.00 | 4.60 | 0.77 |
| 2300 | Ag–Hg | 2.88 | 2.7 | 5.10 | 1.77 | 0.89 |
| 2300 | Ag–Tl | 3.23 | 2.1 | 5.25 | 0.91 | 0.91 |
| 2300 | Sb–Sb | 3.58 | 2.6 | 4.55 | 3.16 | 3.16 |
| 2300 | Sb–Hg | 3.38 | 2.2 | 5.00 | 1.32 | 3.95 |
| 2300 | Sb–Tl | 3.93 | 2.2 | 5.30 | 0.83 | 4.97 |

The same integral, out to about a covalent bond's length, shows bonds between elements that were given negative nominal charges, which those charges don't allow for. The crystal's are counted for as many atoms. All runs began from one melt, so any beyond the crystal's may have formed while that was made.

| T (K) | Pair | Within (Å) | Bonds in the box |
| --- | --- | --- | --- |
| crystal at rest | O–O | 1.70 | 0.0 |
| 2300 | O–O | 1.70 | 19.8 |

## Diffusion

The mean squared displacement of O, in Å²:

| Time (ps) | 2300 K |
| --- | --- |
| 0.1 | 1.04 |
| 0.2 | 2.25 |
| 0.3 | 3.49 |
| 0.4 | 4.75 |
| 0.7 | 8.27 |
| 1.2 | 13.51 |
| 1.9 | 20.42 |
| 3.1 | 31.54 |
| 5.0 | 47.98 |
| 7.5 | 67.95 |
| 10.0 | 87.90 |
| 12.5 | 107.97 |
| 15.0 | 125.49 |
| 17.5 | 145.30 |
| 20.0 | 163.12 |

The mean squared displacement of K, in Å²:

| Time (ps) | 2300 K |
| --- | --- |
| 0.1 | 1.10 |
| 0.2 | 2.75 |
| 0.3 | 4.14 |
| 0.4 | 5.38 |
| 0.7 | 8.86 |
| 1.2 | 14.49 |
| 1.9 | 22.35 |
| 3.1 | 35.89 |
| 5.0 | 57.12 |
| 7.5 | 84.20 |
| 10.0 | 112.83 |
| 12.5 | 138.65 |
| 15.0 | 166.15 |
| 17.5 | 197.42 |
| 20.0 | 222.79 |

The mean squared displacement of Ag, in Å²:

| Time (ps) | 2300 K |
| --- | --- |
| 0.1 | 0.46 |
| 0.2 | 1.41 |
| 0.3 | 2.49 |
| 0.4 | 3.57 |
| 0.7 | 6.63 |
| 1.2 | 11.42 |
| 1.9 | 17.73 |
| 3.1 | 28.30 |
| 5.0 | 43.91 |
| 7.5 | 62.43 |
| 10.0 | 83.75 |
| 12.5 | 108.79 |
| 15.0 | 132.16 |
| 17.5 | 161.07 |
| 20.0 | 187.72 |

The mean squared displacement of Sb, in Å²:

| Time (ps) | 2300 K |
| --- | --- |
| 0.1 | 0.27 |
| 0.2 | 0.70 |
| 0.3 | 1.17 |
| 0.4 | 1.65 |
| 0.7 | 3.08 |
| 1.2 | 5.42 |
| 1.9 | 8.61 |
| 3.1 | 14.09 |
| 5.0 | 22.41 |
| 7.5 | 33.09 |
| 10.0 | 43.10 |
| 12.5 | 53.27 |
| 15.0 | 62.73 |
| 17.5 | 72.93 |
| 20.0 | 82.22 |

The mean squared displacement of Hg, in Å²:

| Time (ps) | 2300 K |
| --- | --- |
| 0.1 | 0.25 |
| 0.2 | 0.85 |
| 0.3 | 1.64 |
| 0.4 | 2.54 |
| 0.7 | 5.51 |
| 1.2 | 10.77 |
| 1.9 | 18.14 |
| 3.1 | 30.36 |
| 5.0 | 49.66 |
| 7.5 | 77.92 |
| 10.0 | 105.39 |
| 12.5 | 133.87 |
| 15.0 | 162.61 |
| 17.5 | 193.17 |
| 20.0 | 219.41 |

The mean squared displacement of Tl, in Å²:

| Time (ps) | 2300 K |
| --- | --- |
| 0.1 | 0.26 |
| 0.2 | 0.91 |
| 0.3 | 1.77 |
| 0.4 | 2.72 |
| 0.7 | 5.74 |
| 1.2 | 10.80 |
| 1.9 | 17.78 |
| 3.1 | 29.79 |
| 5.0 | 48.64 |
| 7.5 | 71.68 |
| 10.0 | 96.45 |
| 12.5 | 115.56 |
| 15.0 | 137.19 |
| 17.5 | 159.61 |
| 20.0 | 179.29 |

D is a sixth of the slope between a tenth and four tenths of the run, with an error from resampling the atoms. The table has it in 10⁻⁵ cm²/s, which is a tenth of an Å²/ps.

| Element | 2300 K |
| --- | --- |
| O | 12.80 ± 0.83 |
| K | 18.49 ± 1.79 |
| Ag | 16.12 ± 2.34 |
| Sb | 6.64 ± 0.38 |
| Hg | 18.98 ± 1.81 |
| Tl | 14.49 ± 2.58 |

No ionic conductivity is given for a run that isn't fluid, or in which 3% of the anions or more are bonded to one another.

## Viscosity

The viscosity is V/kT times the integral of a shear stress's correlation with itself. Five independent shear stresses were followed, each in two halves of the run, and the error is the standard error of those ten. The table has the integral in mPa s against its upper limit.

| Limit (ps) | 2300 K |
| --- | --- |
| 0.2 | 0.67 ± 0.04 |
| 0.4 | 0.75 ± 0.06 |
| 0.6 | 0.77 ± 0.07 |
| 0.8 | 0.82 ± 0.08 |
| 1.0 | 0.85 ± 0.10 |
| 1.2 | 0.89 ± 0.12 |
| 1.4 | 0.87 ± 0.14 |
| 1.6 | 0.89 ± 0.15 |
| 1.8 | 0.90 ± 0.17 |
| 2.0 | 0.89 ± 0.20 |
| 2.2 | 0.91 ± 0.22 |
| 2.4 | 0.89 ± 0.23 |
| 2.6 | 0.93 ± 0.23 |
| 2.8 | 0.92 ± 0.24 |
| 3.0 | 0.95 ± 0.26 |
| 3.2 | 1.00 ± 0.27 |
| 3.4 | 1.00 ± 0.29 |
| 3.6 | 0.98 ± 0.29 |
| 3.8 | 0.96 ± 0.29 |
| 4.0 | 0.98 ± 0.30 |

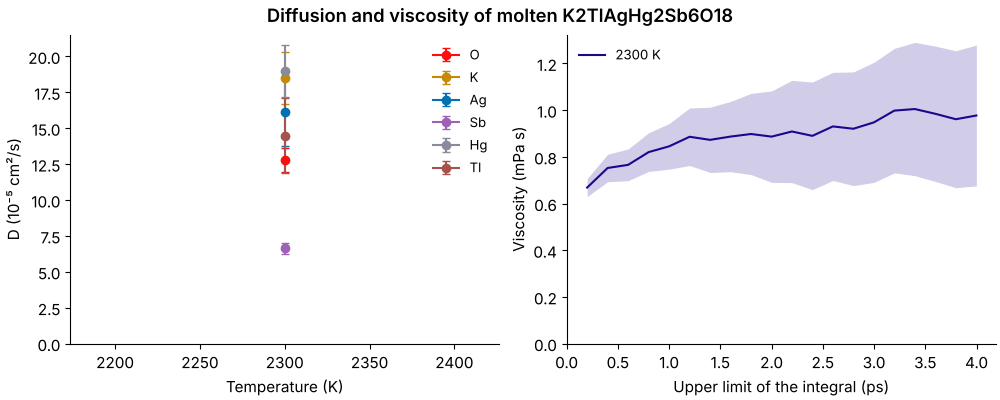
Each element's diffusion coefficient in molten K2TlAgHg2Sb6O18 at the one temperature that was kept (left), and the Green–Kubo integral of its shear stress with its standard error (right). Its noise grows with the limit, so a viscosity is read from the first stretch that rises by under 15%, if there is one, and leaves out any later drift.

Noise grows with the limit, so the value taken is the mean over the first stretch, from 0.6, 1, 1.4 or 2 ps to twice that, in which the integral rises by under 15%. Half that stretch's change is added to its error in quadrature. Failing such a stretch the last is used, and gives only a lower limit if the rise is larger than the error. At 2300 K it is 0.88 ± 0.15 mPa s, from 1 to 2 ps.
